# The search for the structures of Mg5Sn4O2F14

The nominal charges in Mg5Sn4O2F14 are Mg +2, Sn +2, O -2 and F -1. A search relaxed 32924 starts, in cells of up to 50 atoms, and found 4021 distinct states, numbered from the lowest. These energies come from a learned interatomic potential, not from DFT, and are for static structures at zero pressure. They are in meV per atom above the lowest state. A structure is given by its space group, its conventional cell in Å and degrees, and one atom of each site, with its Wyckoff position and fractional coordinates. Wave vectors and meshes refer to the primitive cell that was calculated, which isn't always the one printed. An atom's neighbours are those within 1.2 times the distance of its nearest, with each distance scaled by the two atoms' covalent radii, and any within the sum of those radii.

## The course of the search

Of the states, 14 lie within 5 meV/atom of the lowest, 46 within 10, 395 within 25, 1767 within 50 and 3339 within 100. After the first search, 3 more lineages each began from starts of their own, and then all were merged. Before the merger the first search ended at +22.1 meV/atom, and the others at +18.0, +10.9 and 0.0. No start reached the lowest state directly: it came from changing or reordering another, so a lower state may well exist. Within 50 meV/atom of it, starts reached 1757 states, 1279 of them only once and 113 twice. By the Chao1 estimate about 7169 more in that range were missed.

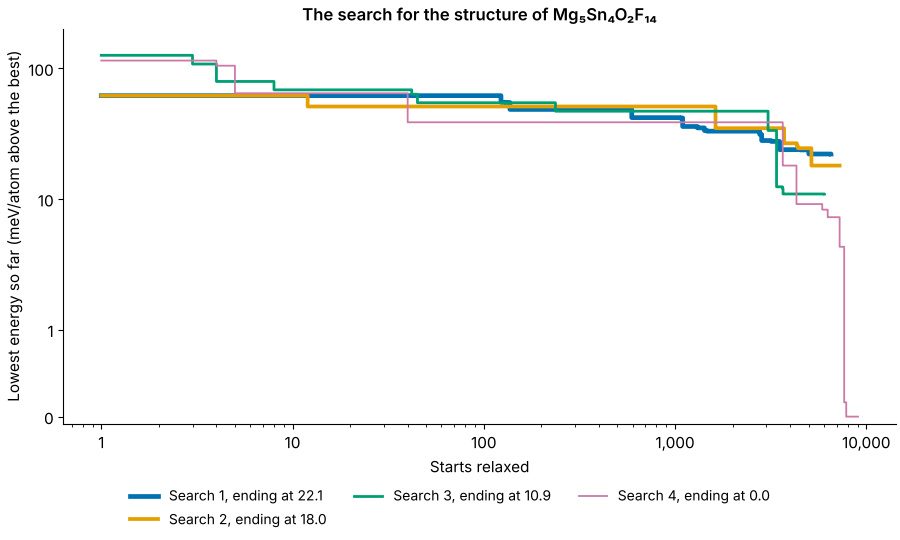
The lowest energy against the number of starts in 4 independent searches, which ended at 22.1, 18.0, 10.9 and 0.0 meV/atom above the lowest state. They were then merged, and 3,960 more starts, not shown, found nothing lower. The energy axis is linear up to 1 meV/atom and logarithmic above.

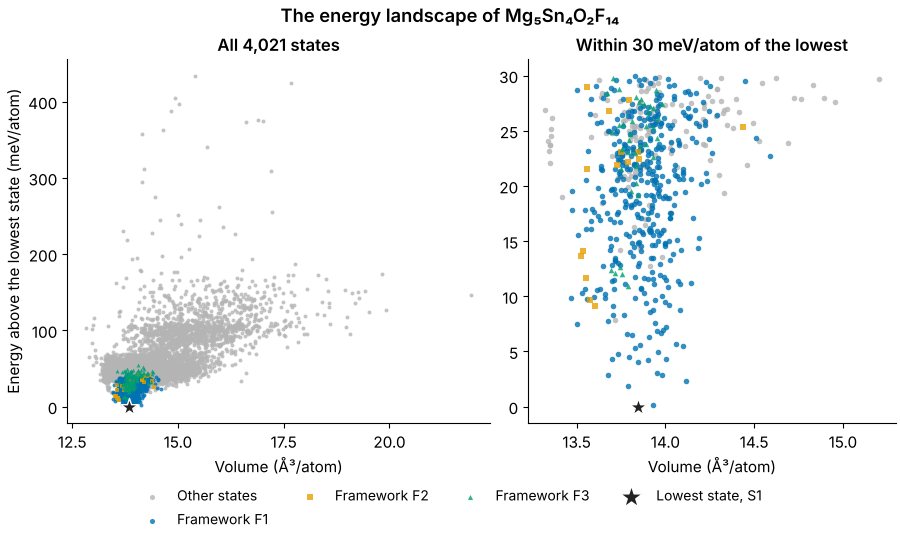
The energy and volume of the 4,021 states that the search relaxed fully, of which 582 lie within 30 meV/atom of the lowest. The lowest, S1, has space group P1 and 13.85 Å³/atom. Only the lower starts were followed to the end, so high states are under-counted. A framework's colour marks any state that loosely matches its geometry, in a cell of any size.

## The low-lying structures

S1, with 50 atoms in the cell that was calculated:
P1; a 5.429, b 9.800, c 13.064, α 89.8, β 84.8, γ 90.0
Mg 0.508 0.634 0.445
Mg 0.004 0.854 0.446
Mg 0.989 0.134 0.559
Mg 0.491 0.353 0.557
Mg 0.998 0.491 0.499
Mg 0.497 0.996 0.501
Mg 0.742 0.359 0.762
Mg 0.243 0.127 0.763
Mg 0.248 0.637 0.244
Mg 0.750 0.868 0.238
Sn 0.697 0.391 0.188
Sn 0.233 0.147 0.233
Sn 0.248 0.640 0.773
Sn 0.749 0.847 0.775
Sn 0.760 0.626 0.992
Sn 0.257 0.861 0.997
Sn 0.737 0.124 0.012
Sn 0.240 0.362 0.005
O 0.590 0.784 0.918
O 0.089 0.703 0.916
O 0.427 0.221 0.093
O 0.923 0.278 0.084
F 0.161 0.303 0.511
F 0.659 0.183 0.515
F 0.780 0.438 0.620
F 0.278 0.047 0.621
F 0.219 0.553 0.383
F 0.714 0.937 0.383
F 0.442 0.283 0.700
F 0.944 0.205 0.701
F 0.677 0.277 0.897
F 0.182 0.205 0.899
F 0.837 0.766 0.111
F 0.464 0.971 0.205
F 0.031 0.973 0.815
F 0.813 0.952 0.566
F 0.047 0.784 0.303
F 0.555 0.705 0.301
F 0.178 0.034 0.440
F 0.681 0.454 0.438
F 0.335 0.803 0.491
F 0.836 0.683 0.492
F 0.728 0.234 0.284
F 0.341 0.704 0.107
F 0.314 0.533 0.564
F 0.534 0.516 0.813
F 0.060 0.486 0.203
F 0.977 0.009 0.181
F 0.029 0.468 0.794
F 0.528 0.018 0.794
Mg has 5 or 6 F at 1.91–2.09 Å; Sn has 3 O/F at 2.00–2.20 Å.
Volume 13.85 Å³/atom. Energy 0.0 meV/atom.
By those neighbours, the Mg polyhedra share corners and edges with one another and form sheets; the Sn polyhedra share corners with one another and form chains. All the bonds between cations and anions together form a three-dimensional network.

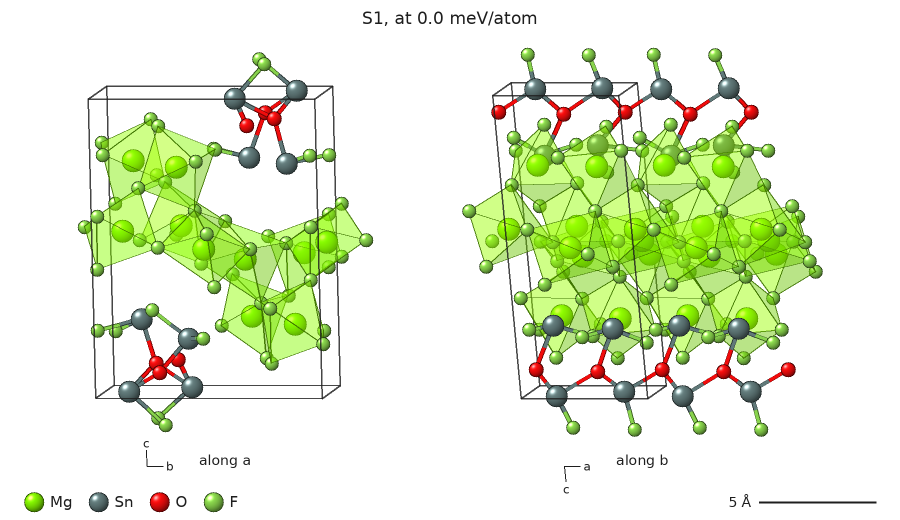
S1, at 0.0 meV/atom, seen along a (left) and along b (right), with its conventional cell outlined. Polyhedra are drawn round Mg.

S2, with 50 atoms in the cell that was calculated:
P1; a 5.432, b 9.844, c 13.076, α 90.3, β 95.0, γ 90.2
Mg 0.498 0.365 0.446
Mg 0.003 0.145 0.449
Mg 0.018 0.865 0.558
Mg 0.515 0.647 0.557
Mg 0.007 0.510 0.497
Mg 0.510 0.004 0.502
Mg 0.263 0.641 0.762
Mg 0.763 0.873 0.762
Mg 0.747 0.354 0.244
Mg 0.239 0.132 0.239
Sn 0.277 0.606 0.196
Sn 0.734 0.857 0.235
Sn 0.759 0.361 0.775
Sn 0.259 0.152 0.776
Sn 0.237 0.371 0.995
Sn 0.739 0.138 0.998
Sn 0.263 0.873 0.010
Sn 0.758 0.641 0.004
O 0.404 0.213 0.921
O 0.906 0.298 0.918
O 0.592 0.793 0.087
O 0.091 0.713 0.080
F 0.844 0.696 0.510
F 0.292 0.063 0.384
F 0.224 0.562 0.619
F 0.348 0.817 0.513
F 0.787 0.444 0.381
F 0.670 0.196 0.492
F 0.563 0.717 0.699
F 0.062 0.795 0.699
F 0.337 0.726 0.894
F 0.834 0.791 0.895
F 0.144 0.232 0.113
F 0.523 0.040 0.197
F 0.974 0.027 0.813
F 0.195 0.046 0.567
F 0.948 0.211 0.306
F 0.438 0.296 0.302
F 0.830 0.967 0.441
F 0.328 0.545 0.438
F 0.729 0.952 0.621
F 0.169 0.317 0.493
F 0.131 0.738 0.291
F 0.644 0.292 0.108
F 0.692 0.467 0.564
F 0.470 0.484 0.812
F 0.935 0.499 0.196
F 0.017 0.982 0.192
F 0.977 0.533 0.796
F 0.480 0.983 0.796
Mg has 5 or 6 F at 1.90–2.10 Å; Sn has 3 O/F at 2.01–2.18 Å.
Volume 13.93 Å³/atom. Energy +0.2 meV/atom.
By those neighbours, the Mg polyhedra share corners and edges with one another and form sheets; the Sn polyhedra share corners with one another and form chains. All the bonds between cations and anions together form a three-dimensional network.

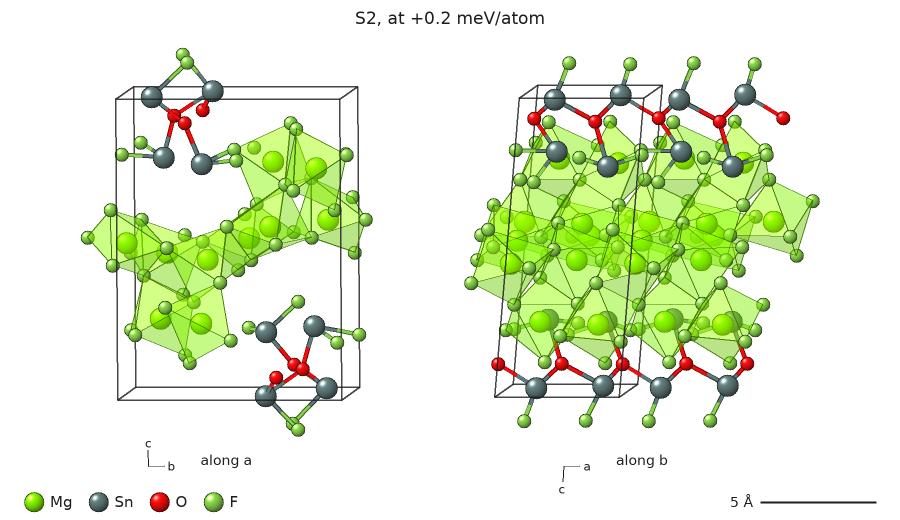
S2, at +0.2 meV/atom, seen along a (left) and along b (right), with its conventional cell outlined. Polyhedra are drawn round Mg.

S3, with 50 atoms in the cell that was calculated:
P1; a 5.442, b 9.788, c 12.951, α 90.2, β 91.9, γ 90.4
Mg 0.338 0.634 0.446
Mg 0.836 0.853 0.447
Mg 0.851 0.136 0.558
Mg 0.351 0.353 0.557
Mg 0.841 0.491 0.498
Mg 0.345 0.996 0.501
Mg 0.646 0.361 0.763
Mg 0.146 0.130 0.765
Mg 0.051 0.640 0.242
Mg 0.543 0.869 0.239
Sn 0.595 0.388 0.189
Sn 0.052 0.153 0.236
Sn 0.128 0.644 0.771
Sn 0.626 0.850 0.772
Sn 0.563 0.627 0.989
Sn 0.066 0.866 0.995
Sn 0.594 0.128 0.014
Sn 0.098 0.370 0.011
O 0.758 0.777 0.914
O 0.257 0.716 0.914
O 0.368 0.260 0.097
O 0.858 0.251 0.100
F 0.009 0.304 0.509
F 0.533 0.938 0.384
F 0.661 0.436 0.619
F 0.509 0.183 0.514
F 0.024 0.555 0.381
F 0.181 0.804 0.493
F 0.333 0.284 0.701
F 0.836 0.207 0.701
F 0.616 0.290 0.902
F 0.115 0.199 0.904
F 0.498 0.771 0.107
F 0.260 0.975 0.197
F 0.945 0.966 0.793
F 0.681 0.953 0.567
F 0.845 0.780 0.304
F 0.357 0.708 0.304
F 0.008 0.033 0.438
F 0.504 0.454 0.437
F 0.160 0.053 0.620
F 0.680 0.683 0.495
F 0.628 0.235 0.292
F 0.987 0.709 0.106
F 0.178 0.534 0.565
F 0.446 0.527 0.792
F 0.160 0.469 0.193
F 0.775 0.006 0.191
F 0.941 0.465 0.805
F 0.442 0.028 0.808
Mg has 5 or 6 F at 1.90–2.08 Å; Sn has 3 O/F at 2.02–2.30 Å.
Volume 13.79 Å³/atom. Energy +1.9 meV/atom.
By those neighbours, the Mg polyhedra share corners and edges with one another and form sheets; the Sn polyhedra share corners and edges with one another and form chains. All the bonds between cations and anions together form a three-dimensional network.

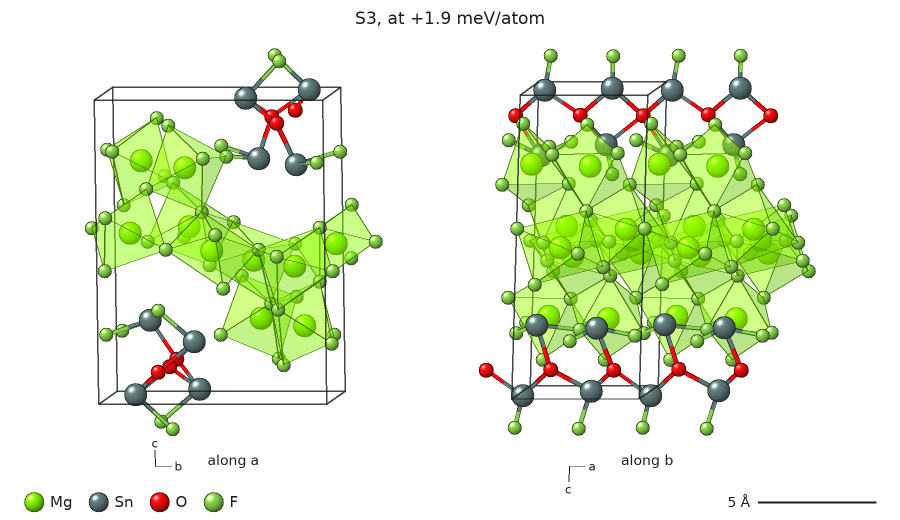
S3, at +1.9 meV/atom, seen along a (left) and along b (right), with its conventional cell outlined. Polyhedra are drawn round Mg.

S4, with 50 atoms in the cell that was calculated:
P21; a 5.510, b 9.943, c 13.028, α 90.0, β 98.6, γ 90.0
Mg 2a 0.783 0.369 0.939
Mg 2a 0.284 0.137 0.945
Mg 2a 0.275 0.438 0.006
Mg 2a 0.487 0.631 0.260
Mg 2a 0.983 0.866 0.262
Sn 2a 0.523 0.643 0.728
Sn 2a 0.023 0.855 0.729
Sn 2a 0.491 0.365 0.492
Sn 2a 0.992 0.132 0.491
O 2a 0.655 0.211 0.413
O 2a 0.155 0.286 0.411
F 2a 0.780 0.510 0.685
F 2a 0.540 0.038 0.881
F 2a 0.484 0.786 0.003
F 2a 0.051 0.457 0.876
F 2a 0.737 0.277 0.804
F 2a 0.761 0.720 0.195
F 2a 0.564 0.717 0.395
F 2a 0.064 0.781 0.396
F 2a 0.782 0.017 0.708
F 2a 0.448 0.021 0.064
F 2a 0.041 0.993 0.941
F 2a 0.933 0.762 0.998
F 2a 0.720 0.487 0.314
F 2a 0.287 0.479 0.705
Mg has 6 F at 1.93–2.11 Å; Sn has 3 O/F at 2.06–2.14 Å.
Volume 14.12 Å³/atom. Energy +2.4 meV/atom.
By those neighbours, the Mg polyhedra share corners, edges and faces with one another and form sheets; the Sn polyhedra share corners with one another and form chains. All the bonds between cations and anions together form a three-dimensional network.

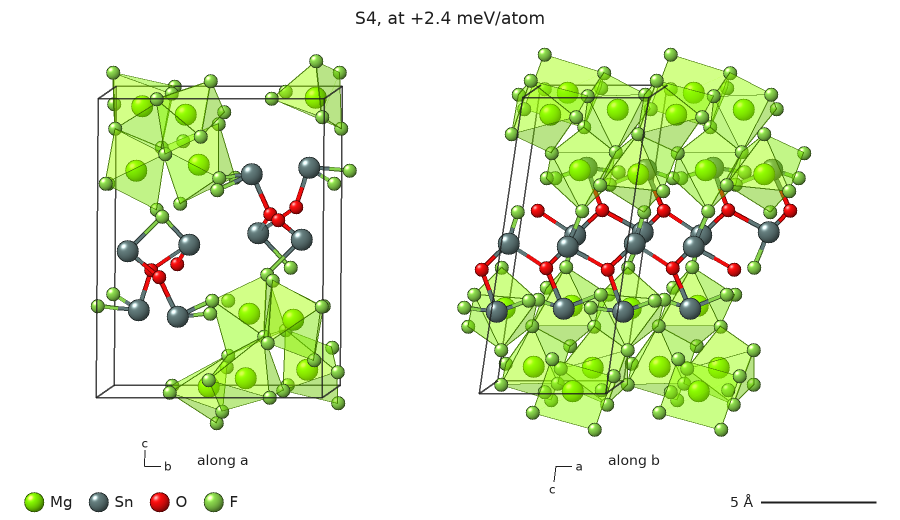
S4, at +2.4 meV/atom, seen along a (left) and along b (right), with its conventional cell outlined. Polyhedra are drawn round Mg.

S5, with 50 atoms in the cell that was calculated:
P1; a 5.390, b 9.923, c 13.100, α 90.7, β 93.8, γ 90.4
Mg 0.505 0.367 0.447
Mg 0.009 0.148 0.453
Mg 0.018 0.867 0.557
Mg 0.516 0.651 0.554
Mg 0.010 0.513 0.496
Mg 0.512 0.007 0.503
Mg 0.274 0.647 0.760
Mg 0.774 0.875 0.762
Mg 0.763 0.349 0.243
Mg 0.247 0.135 0.242
Sn 0.284 0.603 0.198
Sn 0.735 0.862 0.237
Sn 0.798 0.370 0.773
Sn 0.302 0.149 0.778
Sn 0.402 0.382 0.987
Sn 0.897 0.142 0.993
Sn 0.314 0.873 0.009
Sn 0.805 0.649 0.001
O 0.221 0.210 0.923
O 0.718 0.310 0.917
O 0.641 0.801 0.084
O 0.138 0.711 0.077
F 0.847 0.699 0.508
F 0.350 0.820 0.511
F 0.218 0.571 0.616
F 0.722 0.950 0.621
F 0.798 0.444 0.380
F 0.301 0.066 0.387
F 0.574 0.720 0.696
F 0.073 0.799 0.697
F 0.378 0.726 0.891
F 0.876 0.800 0.893
F 0.106 0.237 0.124
F 0.530 0.043 0.196
F 0.978 0.040 0.791
F 0.194 0.049 0.569
F 0.951 0.209 0.312
F 0.445 0.297 0.305
F 0.837 0.970 0.442
F 0.335 0.546 0.436
F 0.672 0.199 0.496
F 0.172 0.320 0.495
F 0.108 0.731 0.288
F 0.612 0.293 0.113
F 0.692 0.471 0.563
F 0.476 0.481 0.787
F 0.939 0.498 0.190
F 0.031 0.981 0.197
F 0.992 0.548 0.810
F 0.493 0.974 0.813
Mg has 5 or 6 F at 1.91–2.11 Å; Sn has 3 O/F at 2.01–2.19 Å.
Volume 13.98 Å³/atom. Energy +2.8 meV/atom.
By those neighbours, the Mg polyhedra share corners and edges with one another and form sheets; the Sn polyhedra share corners with one another and form chains. All the bonds between cations and anions together form a three-dimensional network.

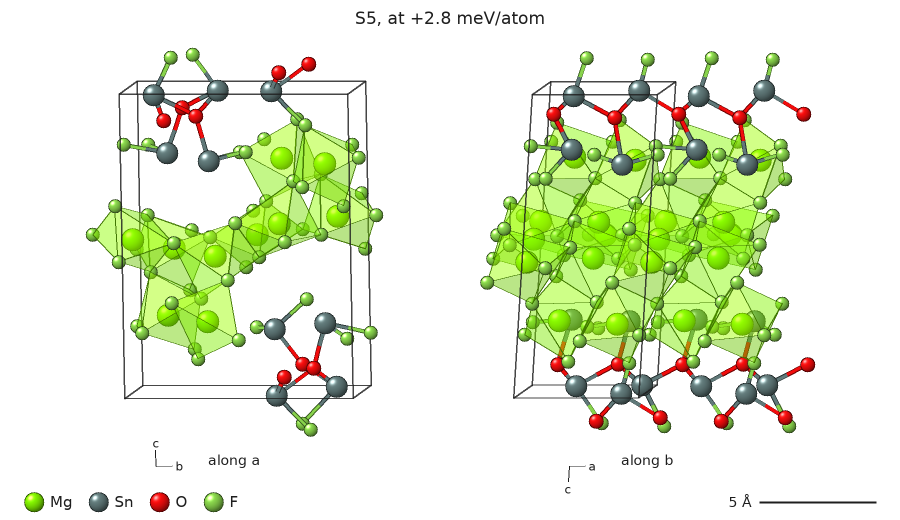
S5, at +2.8 meV/atom, seen along a (left) and along b (right), with its conventional cell outlined. Polyhedra are drawn round Mg.

S6, with 50 atoms in the cell that was calculated:
Pc; a 12.820, b 9.917, c 5.380, α 90.0, β 91.5, γ 90.0
Mg 2a 0.058 0.889 0.493
Mg 2a 0.953 0.393 0.995
Mg 2a 0.013 0.748 0.994
Mg 2a 0.746 0.618 0.785
Mg 2a 0.275 0.911 0.240
Sn 2a 0.297 0.619 0.731
Sn 2a 0.735 0.899 0.291
Sn 2a 0.518 0.873 0.824
Sn 2a 0.499 0.382 0.781
O 2a 0.585 0.046 0.652
O 2a 0.409 0.501 0.528
F 2a 0.997 0.562 0.156
F 2a 0.131 0.181 0.687
F 2a 0.890 0.694 0.793
F 2a 0.012 0.060 0.332
F 2a 0.806 0.539 0.473
F 2a 0.721 0.270 0.580
F 2a 0.373 0.027 0.453
F 2a 0.201 0.943 0.564
F 2a 0.943 0.789 0.317
F 2a 0.072 0.290 0.165
F 2a 0.605 0.556 0.778
F 2a 0.210 0.472 0.925
F 2a 0.695 0.222 0.088
F 2a 0.344 0.747 0.281
Mg has 6 F at 1.86–2.11 Å; Sn has 3 or 4 O/F at 2.03–2.43 Å.
Volume 13.68 Å³/atom. Energy +2.9 meV/atom.
By those neighbours, the Mg polyhedra share corners and edges with one another and form sheets; the Sn polyhedra share corners and edges with one another and form chains. All the bonds between cations and anions together form a three-dimensional network.

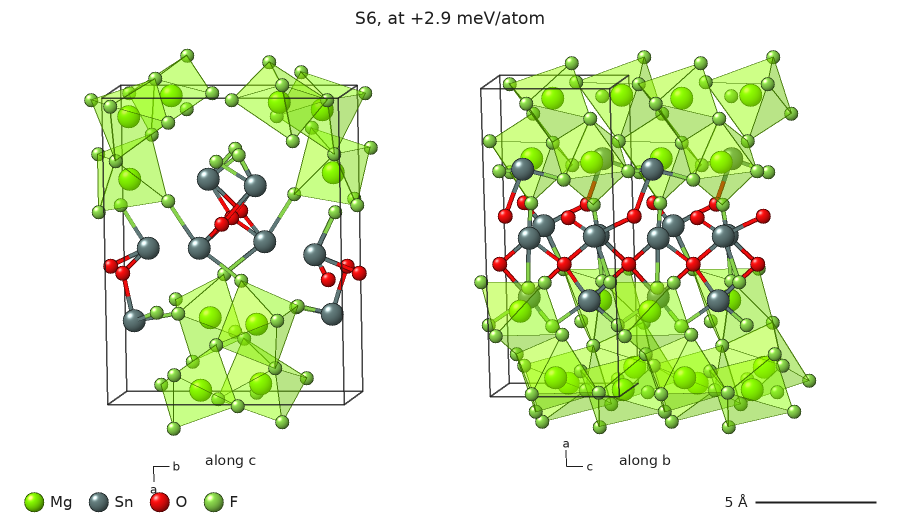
S6, at +2.9 meV/atom, seen along c (left) and along b (right), with its conventional cell outlined. Polyhedra are drawn round Mg.

S7, with 50 atoms in the cell that was calculated:
P1; a 5.453, b 9.993, c 12.838, α 89.7, β 85.7, γ 89.1
Mg 0.500 0.640 0.547
Mg 0.000 0.855 0.546
Mg 0.005 0.134 0.439
Mg 0.503 0.354 0.442
Mg 0.994 0.457 0.530
Mg 0.502 0.998 0.497
Mg 0.232 0.362 0.240
Mg 0.735 0.129 0.235
Mg 0.731 0.668 0.757
Mg 0.223 0.874 0.759
Sn 0.226 0.403 0.792
Sn 0.698 0.143 0.765
Sn 0.730 0.638 0.230
Sn 0.228 0.852 0.227
Sn 0.206 0.636 0.004
Sn 0.704 0.866 0.007
Sn 0.219 0.134 0.986
Sn 0.716 0.361 0.990
O 0.373 0.790 0.081
O 0.876 0.704 0.084
O 0.549 0.208 0.912
O 0.038 0.285 0.901
F 0.817 0.291 0.492
F 0.285 0.943 0.615
F 0.193 0.425 0.391
F 0.332 0.185 0.489
F 0.785 0.574 0.621
F 0.666 0.808 0.502
F 0.536 0.282 0.298
F 0.037 0.206 0.296
F 0.295 0.285 0.100
F 0.801 0.213 0.100
F 0.114 0.780 0.887
F 0.507 0.963 0.804
F 0.948 0.977 0.183
F 0.188 0.960 0.429
F 0.932 0.804 0.693
F 0.421 0.711 0.697
F 0.823 0.031 0.558
F 0.346 0.461 0.565
F 0.714 0.050 0.376
F 0.179 0.694 0.506
F 0.016 0.342 0.673
F 0.609 0.719 0.894
F 0.694 0.524 0.437
F 0.440 0.518 0.193
F 0.920 0.531 0.817
F 0.010 0.032 0.801
F 0.947 0.470 0.205
F 0.453 0.018 0.203
Mg has 5 or 6 F at 1.89–2.19 Å; Sn has 3 O/F at 2.06–2.17 Å.
Volume 13.95 Å³/atom. Energy +3.0 meV/atom.
By those neighbours, the Mg polyhedra share corners and edges with one another and form sheets; the Sn polyhedra share corners with one another and form chains. All the bonds between cations and anions together form a three-dimensional network.

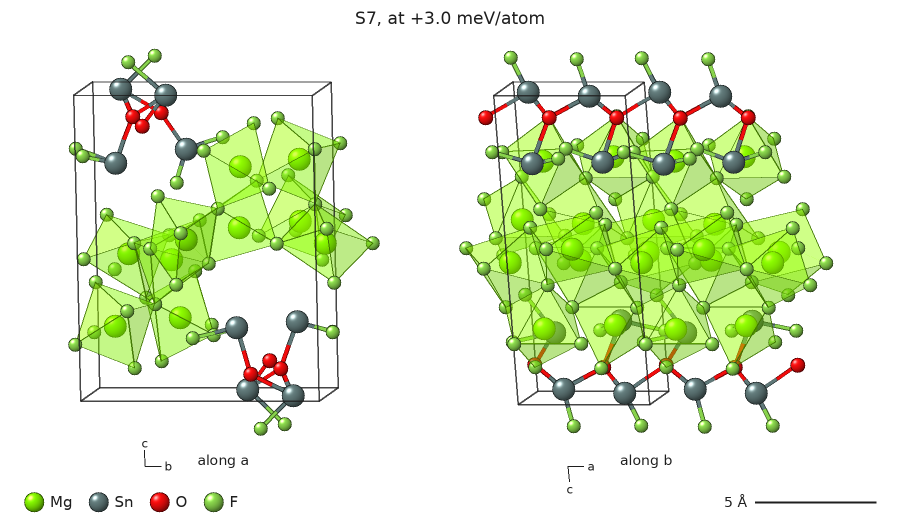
S7, at +3.0 meV/atom, seen along a (left) and along b (right), with its conventional cell outlined. Polyhedra are drawn round Mg.

S8, with 50 atoms in the cell that was calculated:
P1; a 5.431, b 9.872, c 12.957, α 90.0, β 85.3, γ 89.6
Mg 0.508 0.645 0.552
Mg 0.012 0.867 0.552
Mg 0.025 0.142 0.453
Mg 0.527 0.362 0.445
Mg 0.019 0.502 0.502
Mg 0.531 0.003 0.501
Mg 0.272 0.367 0.241
Mg 0.779 0.136 0.242
Mg 0.762 0.652 0.755
Mg 0.259 0.873 0.758
Sn 0.280 0.388 0.794
Sn 0.759 0.132 0.718
Sn 0.770 0.647 0.226
Sn 0.275 0.859 0.228
Sn 0.248 0.640 0.005
Sn 0.745 0.869 0.000
Sn 0.244 0.131 0.999
Sn 0.782 0.375 0.999
O 0.414 0.796 0.080
O 0.914 0.710 0.080
O 0.096 0.290 0.920
O 0.836 0.046 0.576
F 0.590 0.217 0.932
F 0.857 0.317 0.492
F 0.364 0.193 0.490
F 0.237 0.449 0.381
F 0.745 0.054 0.380
F 0.798 0.562 0.619
F 0.313 0.935 0.614
F 0.576 0.291 0.301
F 0.073 0.215 0.306
F 0.338 0.278 0.109
F 0.853 0.218 0.105
F 0.158 0.783 0.889
F 0.556 0.955 0.792
F 0.997 0.986 0.186
F 0.211 0.964 0.433
F 0.969 0.789 0.694
F 0.449 0.703 0.700
F 0.340 0.465 0.564
F 0.686 0.808 0.504
F 0.178 0.692 0.505
F 0.109 0.273 0.694
F 0.658 0.711 0.894
F 0.701 0.542 0.434
F 0.485 0.522 0.187
F 0.948 0.506 0.808
F 0.041 0.029 0.789
F 0.990 0.475 0.200
F 0.500 0.025 0.202
Mg has 5 or 6 O/F at 1.90–2.10 Å; Sn has 3 O/F at 2.02–2.24 Å.
Volume 13.85 Å³/atom. Energy +4.1 meV/atom.
By those neighbours, the Mg polyhedra share corners and edges with one another and form sheets; the Sn polyhedra share corners with one another and form isolated groups and chains. All the bonds between cations and anions together form a three-dimensional network.

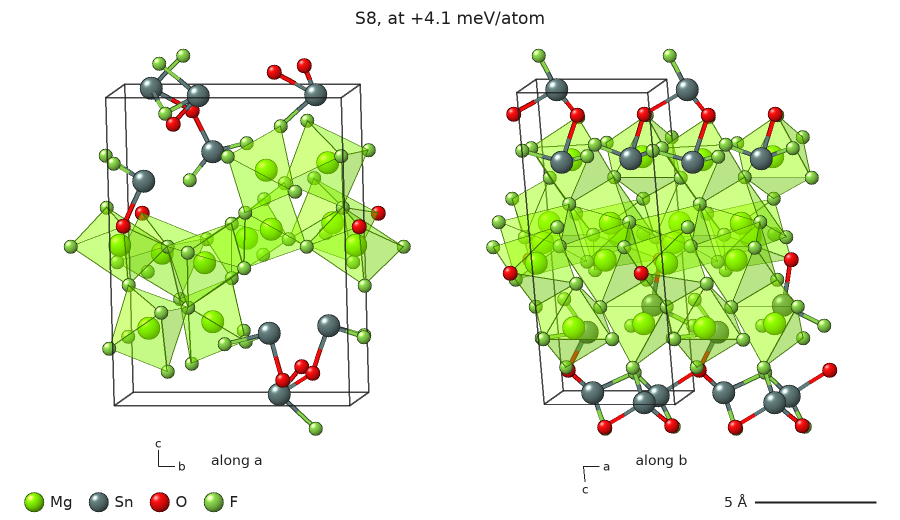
S8, at +4.1 meV/atom, seen along a (left) and along b (right), with its conventional cell outlined. Polyhedra are drawn round Mg.

S9, with 50 atoms in the cell that was calculated:
P1; a 5.416, b 9.879, c 13.042, α 89.1, β 85.0, γ 89.7
Mg 0.499 0.635 0.551
Mg 0.010 0.858 0.543
Mg 0.024 0.136 0.442
Mg 0.519 0.355 0.443
Mg 0.010 0.490 0.501
Mg 0.504 0.999 0.497
Mg 0.271 0.364 0.237
Mg 0.766 0.131 0.242
Mg 0.750 0.644 0.752
Mg 0.236 0.864 0.757
Sn 0.278 0.385 0.797
Sn 0.720 0.135 0.762
Sn 0.771 0.642 0.222
Sn 0.256 0.869 0.281
Sn 0.224 0.615 0.001
Sn 0.759 0.857 0.990
Sn 0.271 0.123 0.997
Sn 0.763 0.350 0.993
O 0.902 0.696 0.073
O 0.603 0.195 0.915
O 0.104 0.282 0.920
O 0.201 0.955 0.421
F 0.407 0.775 0.065
F 0.849 0.306 0.490
F 0.347 0.190 0.491
F 0.229 0.444 0.379
F 0.724 0.062 0.383
F 0.787 0.552 0.618
F 0.293 0.939 0.616
F 0.570 0.291 0.299
F 0.065 0.215 0.300
F 0.349 0.274 0.106
F 0.845 0.202 0.104
F 0.134 0.767 0.887
F 0.514 0.951 0.807
F 0.973 0.968 0.213
F 0.949 0.787 0.689
F 0.436 0.700 0.697
F 0.828 0.032 0.562
F 0.331 0.455 0.563
F 0.671 0.804 0.505
F 0.169 0.681 0.506
F 0.090 0.264 0.709
F 0.646 0.705 0.887
F 0.695 0.535 0.435
F 0.479 0.523 0.182
F 0.951 0.505 0.806
F 0.008 0.012 0.805
F 0.990 0.470 0.194
F 0.475 0.024 0.214
Mg has 5 or 6 O/F at 1.91–2.13 Å; Sn has 3 or 4 O/F at 2.01–2.42 Å (uncounted ones from 2.50).
Volume 13.90 Å³/atom. Energy +4.3 meV/atom.
By those neighbours, the Mg polyhedra share corners and edges with one another and form sheets; the Sn polyhedra share corners with one another and form isolated groups and chains. All the bonds between cations and anions together form a three-dimensional network.

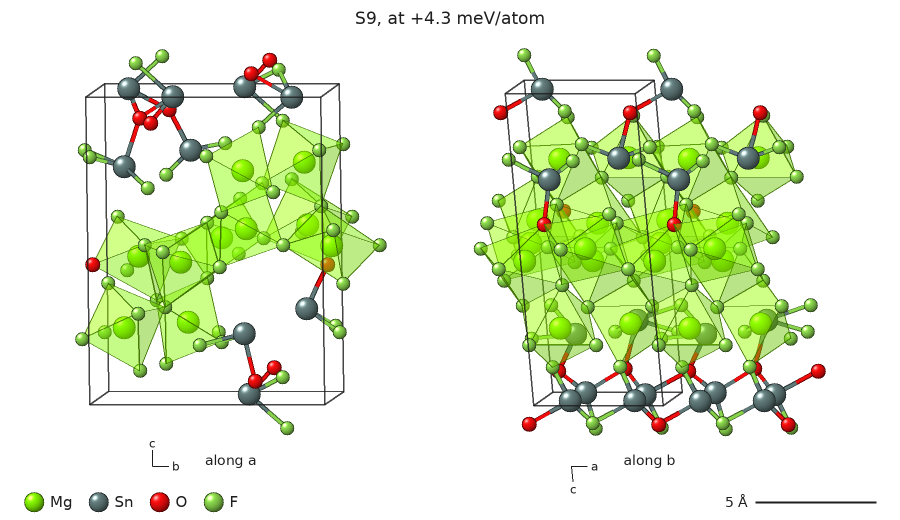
S9, at +4.3 meV/atom, seen along a (left) and along b (right), with its conventional cell outlined. Polyhedra are drawn round Mg.

S10, with 50 atoms in the cell that was calculated:
P1; a 5.463, b 9.799, c 13.103, α 89.7, β 86.5, γ 89.8
Mg 0.496 0.365 0.556
Mg 0.991 0.146 0.555
Mg 0.015 0.865 0.446
Mg 0.518 0.648 0.446
Mg 0.006 0.509 0.503
Mg 0.503 0.004 0.502
Mg 0.827 0.643 0.241
Mg 0.327 0.875 0.243
Mg 0.178 0.357 0.758
Mg 0.680 0.132 0.762
Sn 0.639 0.597 0.790
Sn 0.193 0.850 0.771
Sn 0.312 0.360 0.231
Sn 0.810 0.155 0.230
Sn 0.745 0.374 0.009
Sn 0.248 0.138 0.008
Sn 0.760 0.875 0.988
Sn 0.253 0.645 0.000
O 0.436 0.288 0.088
O 0.935 0.226 0.087
O 0.580 0.718 0.917
O 0.084 0.796 0.920
F 0.173 0.696 0.493
F 0.670 0.817 0.492
F 0.830 0.565 0.385
F 0.327 0.950 0.385
F 0.185 0.446 0.619
F 0.680 0.064 0.618
F 0.514 0.721 0.305
F 0.013 0.795 0.305
F 0.835 0.722 0.106
F 0.330 0.793 0.109
F 0.695 0.226 0.892
F 0.384 0.038 0.803
F 0.124 0.036 0.209
F 0.844 0.047 0.437
F 0.987 0.219 0.696
F 0.498 0.294 0.699
F 0.161 0.966 0.564
F 0.665 0.546 0.565
F 0.338 0.196 0.510
F 0.841 0.317 0.509
F 0.833 0.742 0.715
F 0.197 0.296 0.896
F 0.347 0.467 0.438
F 0.624 0.481 0.208
F 0.993 0.514 0.807
F 0.898 0.985 0.798
F 0.122 0.537 0.201
F 0.622 0.978 0.200
Mg has 5 or 6 F at 1.91–2.09 Å; Sn has 3 O/F at 2.00–2.20 Å.
Volume 14.00 Å³/atom. Energy +4.3 meV/atom.
By those neighbours, the Mg polyhedra share corners and edges with one another and form sheets; the Sn polyhedra share corners with one another and form chains. All the bonds between cations and anions together form a three-dimensional network.

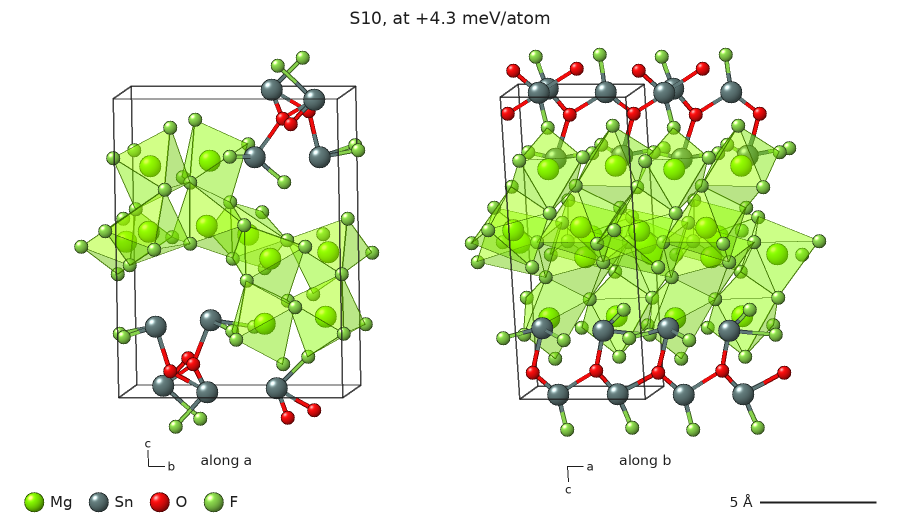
S10, at +4.3 meV/atom, seen along a (left) and along b (right), with its conventional cell outlined. Polyhedra are drawn round Mg.

S11, with 50 atoms in the cell that was calculated:
Pc; a 12.837, b 9.899, c 5.393, α 90.0, β 92.1, γ 90.0
Mg 2a 0.454 0.893 0.524
Mg 2a 0.558 0.390 0.023
Mg 2a 0.515 0.755 0.023
Mg 2a 0.776 0.589 0.271
Mg 2a 0.246 0.883 0.790
Sn 2a 0.237 0.606 0.271
Sn 2a 0.798 0.882 0.746
Sn 2a 0.998 0.882 0.240
Sn 2a 0.016 0.378 0.163
O 2a 0.909 0.001 0.480
O 2a 0.085 0.543 0.347
F 2a 0.512 0.561 0.861
F 2a 0.391 0.190 0.323
F 2a 0.631 0.682 0.221
F 2a 0.498 0.061 0.689
F 2a 0.701 0.554 0.591
F 2a 0.880 0.493 0.503
F 2a 0.105 0.058 0.232
F 2a 0.208 0.217 0.586
F 2a 0.573 0.790 0.693
F 2a 0.307 0.040 0.984
F 2a 0.443 0.289 0.845
F 2a 0.709 0.024 0.532
F 2a 0.214 0.713 0.595
F 2a 0.842 0.755 0.248
Mg has 6 F at 1.86–2.17 Å; Sn has 3 or 4 O/F at 2.05–2.37 Å.
Volume 13.70 Å³/atom. Energy +4.3 meV/atom.
By those neighbours, the Mg polyhedra share corners and edges with one another and form sheets; the Sn polyhedra share corners and edges with one another and form chains. All the bonds between cations and anions together form a three-dimensional network.

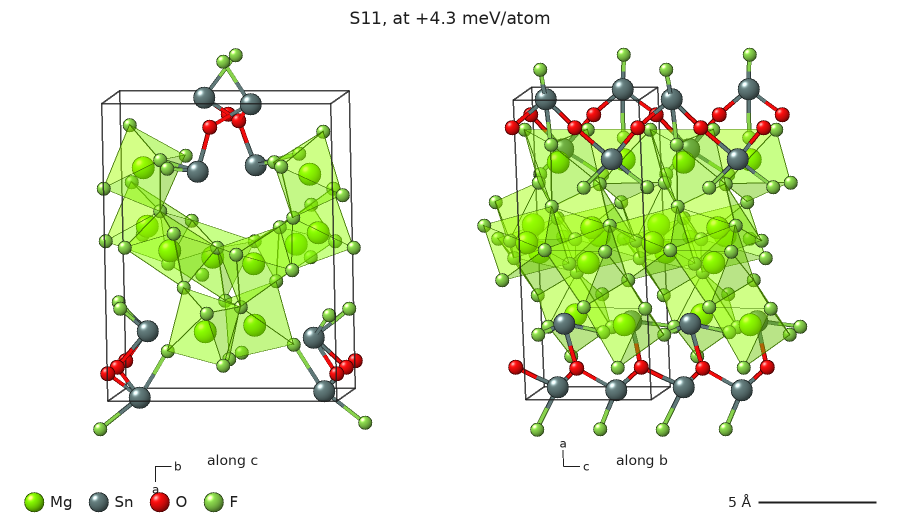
S11, at +4.3 meV/atom, seen along c (left) and along b (right), with its conventional cell outlined. Polyhedra are drawn round Mg.

S12, with 50 atoms in the cell that was calculated:
Pc; a 13.084, b 9.922, c 5.320, α 90.0, β 93.0, γ 90.0
Mg 2a 0.946 0.891 0.717
Mg 2a 0.062 0.391 0.227
Mg 2a 0.002 0.749 0.220
Mg 2a 0.257 0.617 0.257
Mg 2a 0.741 0.885 0.971
Sn 2a 0.727 0.608 0.448
Sn 2a 0.268 0.888 0.726
Sn 2a 0.486 0.882 0.202
Sn 2a 0.501 0.386 0.296
O 2a 0.408 0.048 0.364
O 2a 0.578 0.549 0.483
F 2a 0.705 0.720 0.770
F 2a 0.883 0.192 0.515
F 2a 0.124 0.687 0.413
F 2a 0.008 0.441 0.565
F 2a 0.806 0.961 0.670
F 2a 0.195 0.449 0.401
F 2a 0.388 0.537 0.184
F 2a 0.606 0.966 0.969
F 2a 0.701 0.212 0.768
F 2a 0.320 0.287 0.054
F 2a 0.065 0.209 0.397
F 2a 0.941 0.709 0.545
F 2a 0.995 0.939 0.382
F 2a 0.275 0.783 0.070
Mg has 6 F at 1.93–2.13 Å; Sn has 3 O/F at 2.04–2.22 Å.
Volume 13.79 Å³/atom. Energy +4.5 meV/atom.
By those neighbours, the Mg polyhedra share corners and edges with one another and form sheets; the Sn polyhedra share corners with one another and form chains. All the bonds between cations and anions together form a three-dimensional network.

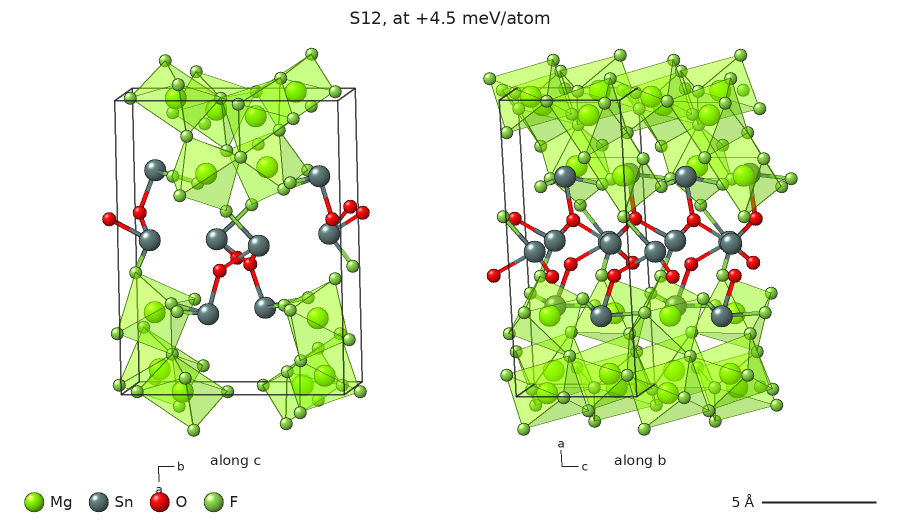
S12, at +4.5 meV/atom, seen along c (left) and along b (right), with its conventional cell outlined. Polyhedra are drawn round Mg.

S13, with 50 atoms in the cell that was calculated:
P1; a 5.379, b 9.876, c 12.940, α 89.0, β 87.7, γ 90.0
Mg 0.545 0.887 0.547
Mg 0.044 0.103 0.542
Mg 0.044 0.387 0.430
Mg 0.546 0.606 0.440
Mg 0.047 0.747 0.490
Mg 0.543 0.244 0.482
Mg 0.287 0.615 0.226
Mg 0.774 0.412 0.217
Mg 0.803 0.880 0.754
Mg 0.303 0.110 0.748
Sn 0.278 0.604 0.765
Sn 0.782 0.388 0.756
Sn 0.767 0.897 0.221
Sn 0.240 0.129 0.179
Sn 0.258 0.880 0.002
Sn 0.754 0.119 0.995
Sn 0.179 0.370 0.977
Sn 0.688 0.611 0.982
O 0.481 0.014 0.082
O 0.988 0.996 0.089
O 0.359 0.540 0.914
O 0.864 0.447 0.904
F 0.885 0.555 0.485
F 0.344 0.183 0.603
F 0.250 0.687 0.373
F 0.380 0.434 0.482
F 0.845 0.803 0.611
F 0.709 0.055 0.494
F 0.600 0.549 0.299
F 0.097 0.458 0.289
F 0.501 0.491 0.119
F 0.994 0.481 0.099
F 0.234 0.041 0.887
F 0.597 0.208 0.790
F 0.720 0.786 0.430
F 0.998 0.726 0.189
F 0.997 0.035 0.688
F 0.500 0.955 0.690
F 0.867 0.283 0.549
F 0.371 0.704 0.558
F 0.744 0.311 0.363
F 0.210 0.934 0.502
F 0.098 0.783 0.799
F 0.731 0.943 0.893
F 0.217 0.206 0.421
F 0.201 0.966 0.276
F 0.605 0.711 0.784
F 0.107 0.279 0.775
F 0.498 0.754 0.161
F 0.746 0.236 0.161
Mg has 6 F at 1.90–2.17 Å; Sn has 3 or 4 O/F at 2.03–2.66 Å (uncounted ones from 2.46).
Volume 13.73 Å³/atom. Energy +4.8 meV/atom.
By those neighbours, the Mg polyhedra share corners and edges with one another and form sheets; the Sn polyhedra share corners and edges with one another and form chains. All the bonds between cations and anions together form a three-dimensional network.

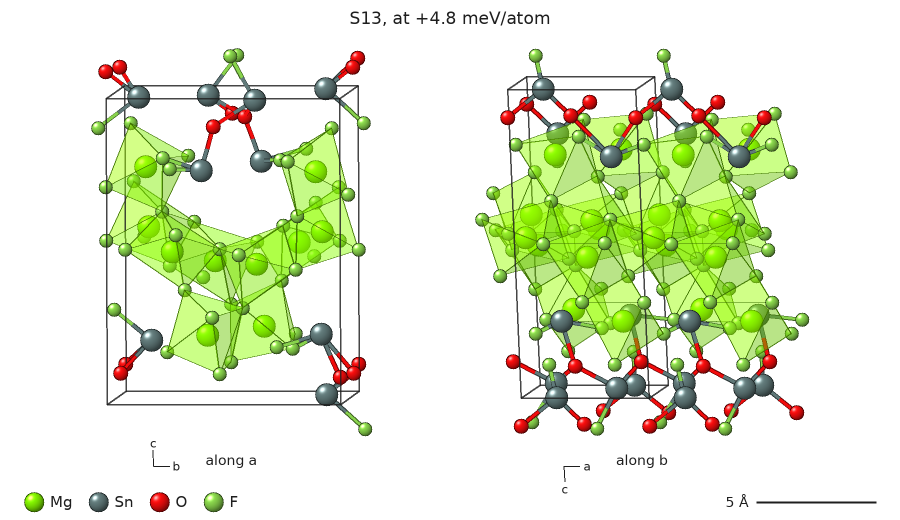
S13, at +4.8 meV/atom, seen along a (left) and along b (right), with its conventional cell outlined. Polyhedra are drawn round Mg.

S14, with 50 atoms in the cell that was calculated:
P1; a 5.403, b 9.862, c 13.154, α 89.4, β 84.9, γ 89.5
Mg 0.509 0.631 0.556
Mg 0.010 0.850 0.552
Mg 0.029 0.135 0.441
Mg 0.525 0.353 0.441
Mg 0.017 0.492 0.500
Mg 0.518 0.991 0.495
Mg 0.278 0.366 0.234
Mg 0.790 0.128 0.239
Mg 0.757 0.633 0.761
Mg 0.257 0.864 0.755
Sn 0.247 0.358 0.791
Sn 0.756 0.140 0.750
Sn 0.828 0.622 0.220
Sn 0.308 0.844 0.227
Sn 0.282 0.641 0.001
Sn 0.773 0.868 0.003
Sn 0.270 0.133 0.007
Sn 0.833 0.396 0.032
O 0.431 0.801 0.078
O 0.930 0.703 0.074
O 0.151 0.311 0.941
O 0.996 0.450 0.167
F 0.045 0.535 0.804
F 0.855 0.302 0.491
F 0.297 0.938 0.612
F 0.230 0.439 0.379
F 0.357 0.182 0.489
F 0.803 0.549 0.619
F 0.680 0.802 0.507
F 0.583 0.285 0.301
F 0.083 0.207 0.302
F 0.400 0.263 0.115
F 0.891 0.197 0.102
F 0.186 0.792 0.890
F 0.550 0.970 0.779
F 0.014 0.971 0.195
F 0.200 0.953 0.433
F 0.959 0.785 0.694
F 0.458 0.706 0.695
F 0.833 0.031 0.562
F 0.334 0.449 0.562
F 0.741 0.050 0.381
F 0.181 0.681 0.508
F 0.633 0.188 0.900
F 0.684 0.727 0.888
F 0.698 0.532 0.439
F 0.487 0.527 0.193
F 0.552 0.475 0.808
F 0.048 0.027 0.795
F 0.514 0.020 0.204
Mg has 6 O/F at 1.91–2.09 Å; Sn has 3 or 4 O/F at 2.02–2.38 Å.
Volume 13.96 Å³/atom. Energy +4.9 meV/atom.
By those neighbours, the Mg polyhedra share corners and edges with one another and form sheets; the Sn polyhedra share corners and edges with one another and form chains. All the bonds between cations and anions together form a three-dimensional network.

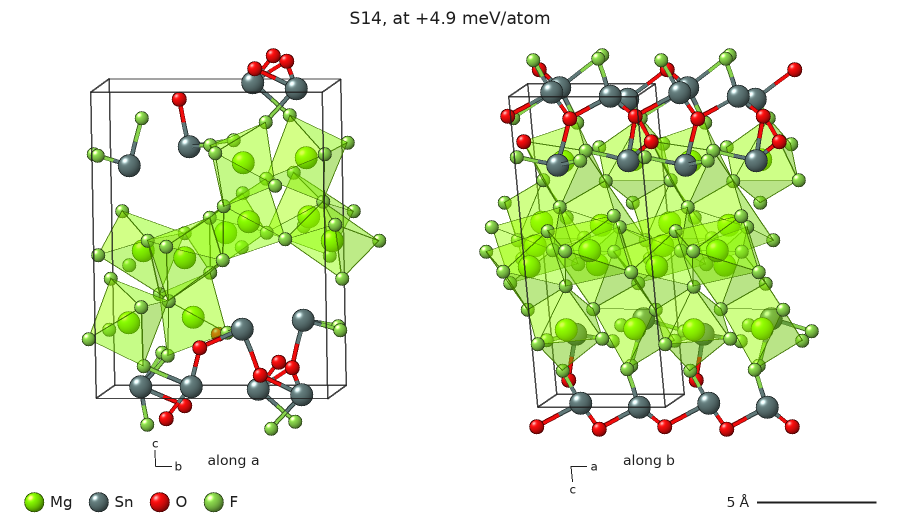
S14, at +4.9 meV/atom, seen along a (left) and along b (right), with its conventional cell outlined. Polyhedra are drawn round Mg.

S15, with 50 atoms in the cell that was calculated:
P1; a 5.505, b 9.985, c 12.731, α 89.5, β 81.1, γ 89.5
Mg 0.460 0.624 0.446
Mg 0.948 0.859 0.457
Mg 0.024 0.127 0.565
Mg 0.522 0.356 0.562
Mg 0.967 0.553 0.512
Mg 0.498 0.097 0.451
Mg 0.769 0.360 0.767
Mg 0.280 0.118 0.759
Mg 0.204 0.635 0.246
Mg 0.704 0.862 0.245
Sn 0.656 0.361 0.200
Sn 0.167 0.140 0.236
Sn 0.282 0.634 0.774
Sn 0.783 0.839 0.763
Sn 0.761 0.624 0.996
Sn 0.264 0.855 0.993
Sn 0.732 0.115 0.014
Sn 0.221 0.356 0.011
O 0.603 0.776 0.917
O 0.101 0.697 0.920
O 0.433 0.232 0.107
O 0.923 0.249 0.103
F 0.279 0.255 0.497
F 0.744 0.205 0.510
F 0.786 0.451 0.625
F 0.332 0.054 0.607
F 0.193 0.535 0.380
F 0.683 0.945 0.392
F 0.486 0.275 0.707
F 0.992 0.214 0.703
F 0.714 0.278 0.907
F 0.208 0.185 0.906
F 0.820 0.760 0.116
F 0.431 0.974 0.208
F 0.044 0.970 0.804
F 0.848 0.961 0.587
F 0.983 0.770 0.313
F 0.497 0.710 0.305
F 0.176 0.015 0.430
F 0.691 0.471 0.439
F 0.177 0.733 0.504
F 0.725 0.704 0.507
F 0.598 0.195 0.312
F 0.332 0.710 0.111
F 0.287 0.506 0.569
F 0.537 0.503 0.824
F 0.097 0.477 0.185
F 0.944 0.993 0.182
F 0.040 0.474 0.796
F 0.547 0.001 0.792
Mg has 5 or 6 F at 1.90–2.13 Å; Sn has 3 or 4 O/F at 2.06–2.55 Å (uncounted ones from 2.52).
Volume 13.83 Å³/atom. Energy +5.3 meV/atom.
By those neighbours, the Mg polyhedra share corners, edges and faces with one another and form sheets; the Sn polyhedra share corners and edges with one another and form chains. All the bonds between cations and anions together form a three-dimensional network.

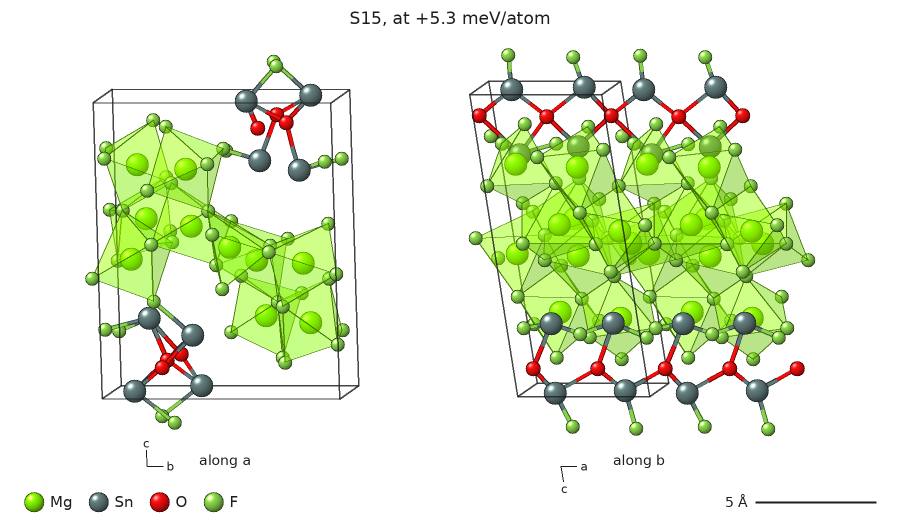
S15, at +5.3 meV/atom, seen along a (left) and along b (right), with its conventional cell outlined. Polyhedra are drawn round Mg.

S16, with 50 atoms in the cell that was calculated:
P1; a 5.453, b 10.000, c 12.975, α 90.0, β 94.7, γ 91.1
Mg 0.531 0.363 0.455
Mg 0.029 0.148 0.453
Mg 0.036 0.871 0.559
Mg 0.535 0.650 0.559
Mg 0.025 0.545 0.476
Mg 0.531 0.005 0.498
Mg 0.264 0.644 0.756
Mg 0.770 0.881 0.761
Mg 0.758 0.347 0.244
Mg 0.238 0.139 0.240
Sn 0.251 0.607 0.222
Sn 0.770 0.837 0.224
Sn 0.770 0.365 0.767
Sn 0.267 0.154 0.773
Sn 0.228 0.375 0.995
Sn 0.728 0.146 0.993
Sn 0.247 0.897 0.045
Sn 0.688 0.649 0.984
O 0.388 0.216 0.922
O 0.893 0.311 0.919
O 0.573 0.794 0.080
O 0.074 0.760 0.145
F 0.848 0.712 0.513
F 0.362 0.819 0.511
F 0.226 0.579 0.609
F 0.745 0.957 0.620
F 0.810 0.434 0.381
F 0.308 0.061 0.381
F 0.569 0.725 0.701
F 0.073 0.802 0.702
F 0.355 0.705 0.897
F 0.832 0.796 0.893
F 0.135 0.244 0.115
F 0.447 0.019 0.174
F 0.982 0.034 0.814
F 0.221 0.046 0.568
F 0.962 0.213 0.310
F 0.453 0.292 0.304
F 0.853 0.971 0.440
F 0.381 0.540 0.439
F 0.694 0.194 0.496
F 0.208 0.310 0.494
F 0.051 0.659 0.344
F 0.633 0.283 0.111
F 0.727 0.478 0.566
F 0.478 0.485 0.799
F 0.929 0.491 0.185
F 0.971 0.010 0.188
F 0.983 0.536 0.791
F 0.489 0.990 0.797
Mg has 5 or 6 F at 1.90–2.17 Å; Sn has 3 O/F at 2.04–2.26 Å.
Volume 14.10 Å³/atom. Energy +5.5 meV/atom.
By those neighbours, the Mg polyhedra share corners and edges with one another and form sheets; the Sn polyhedra share corners with one another and form chains. All the bonds between cations and anions together form a three-dimensional network.

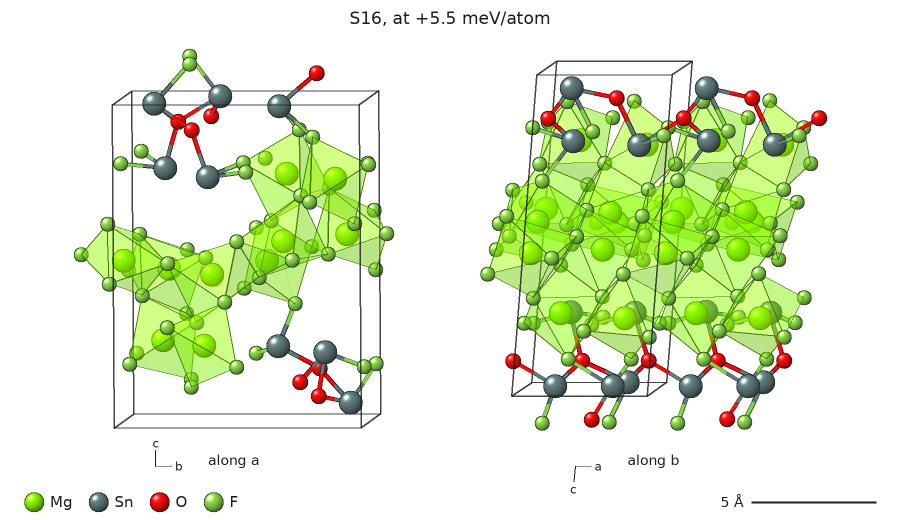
S16, at +5.5 meV/atom, seen along a (left) and along b (right), with its conventional cell outlined. Polyhedra are drawn round Mg.

S17, with 50 atoms in the cell that was calculated:
P1; a 5.402, b 9.801, c 13.136, α 89.4, β 85.1, γ 90.0
Mg 0.493 0.630 0.561
Mg 0.990 0.848 0.561
Mg 0.007 0.132 0.445
Mg 0.508 0.352 0.444
Mg 0.001 0.490 0.503
Mg 0.497 0.990 0.502
Mg 0.252 0.361 0.241
Mg 0.750 0.127 0.242
Mg 0.740 0.616 0.766
Mg 0.241 0.855 0.764
Sn 0.262 0.358 0.779
Sn 0.746 0.137 0.764
Sn 0.748 0.641 0.229
Sn 0.251 0.844 0.231
Sn 0.229 0.629 0.010
Sn 0.726 0.862 0.006
Sn 0.162 0.136 0.013
Sn 0.721 0.396 0.967
O 0.398 0.789 0.087
O 0.895 0.703 0.086
O 0.573 0.444 0.828
O 0.061 0.294 0.915
F 0.837 0.300 0.493
F 0.281 0.933 0.621
F 0.216 0.437 0.383
F 0.337 0.180 0.492
F 0.784 0.543 0.622
F 0.661 0.801 0.513
F 0.552 0.282 0.304
F 0.052 0.204 0.304
F 0.314 0.280 0.108
F 0.836 0.200 0.107
F 0.165 0.784 0.900
F 0.532 0.964 0.791
F 0.960 0.969 0.195
F 0.179 0.950 0.440
F 0.940 0.778 0.701
F 0.443 0.697 0.702
F 0.815 0.031 0.567
F 0.320 0.449 0.563
F 0.716 0.046 0.385
F 0.163 0.680 0.513
F 0.029 0.015 0.806
F 0.664 0.709 0.897
F 0.684 0.533 0.440
F 0.458 0.518 0.191
F 0.055 0.538 0.803
F 0.591 0.188 0.916
F 0.962 0.468 0.210
F 0.461 0.019 0.212
Mg has 6 O/F at 1.92–2.08 Å; Sn has 3 O/F at 2.03–2.29 Å.
Volume 13.86 Å³/atom. Energy +5.6 meV/atom.

S18, with 50 atoms in the cell that was calculated:
P1; a 5.455, b 9.782, c 13.202, α 89.3, β 86.3, γ 89.9
Mg 0.474 0.364 0.552
Mg 0.973 0.146 0.556
Mg 0.997 0.867 0.444
Mg 0.499 0.649 0.441
Mg 0.989 0.505 0.494
Mg 0.485 0.006 0.500
Mg 0.808 0.648 0.236
Mg 0.310 0.879 0.242
Mg 0.162 0.375 0.755
Mg 0.661 0.143 0.759
Sn 0.671 0.653 0.748
Sn 0.176 0.864 0.779
Sn 0.301 0.360 0.228
Sn 0.798 0.161 0.227
Sn 0.721 0.380 0.002
Sn 0.225 0.147 0.005
Sn 0.746 0.876 0.006
Sn 0.169 0.647 0.018
O 0.404 0.301 0.082
O 0.903 0.227 0.083
O 0.083 0.816 0.925
O 0.852 0.719 0.095
F 0.864 0.482 0.788
F 0.153 0.695 0.489
F 0.658 0.066 0.616
F 0.113 0.541 0.204
F 0.651 0.816 0.492
F 0.162 0.448 0.611
F 0.318 0.196 0.507
F 0.811 0.567 0.381
F 0.996 0.799 0.304
F 0.497 0.724 0.303
F 0.339 0.795 0.111
F 0.655 0.226 0.892
F 0.358 0.046 0.798
F 0.110 0.039 0.206
F 0.826 0.048 0.437
F 0.975 0.222 0.694
F 0.477 0.296 0.693
F 0.143 0.965 0.563
F 0.646 0.545 0.561
F 0.311 0.952 0.383
F 0.820 0.316 0.505
F 0.602 0.718 0.898
F 0.154 0.300 0.891
F 0.332 0.467 0.433
F 0.612 0.481 0.208
F 0.366 0.537 0.781
F 0.858 0.980 0.789
F 0.610 0.982 0.200
Mg has 6 O/F at 1.93–2.08 Å; Sn has 3 O/F at 2.01–2.29 Å.
Volume 14.06 Å³/atom. Energy +5.7 meV/atom.

S19, with 50 atoms in the cell that was calculated:
P1; a 5.481, b 9.992, c 12.761, α 89.7, β 84.3, γ 89.1
Mg 0.495 0.640 0.537
Mg 0.985 0.860 0.546
Mg 0.986 0.137 0.438
Mg 0.486 0.356 0.439
Mg 0.997 0.430 0.545
Mg 0.483 0.006 0.501
Mg 0.212 0.370 0.243
Mg 0.718 0.131 0.233
Mg 0.729 0.651 0.752
Mg 0.233 0.852 0.754
Sn 0.252 0.386 0.786
Sn 0.727 0.121 0.786
Sn 0.708 0.648 0.235
Sn 0.210 0.855 0.227
Sn 0.190 0.635 0.006
Sn 0.690 0.864 0.004
Sn 0.229 0.141 0.992
Sn 0.733 0.371 0.987
O 0.355 0.794 0.077
O 0.856 0.706 0.080
O 0.537 0.232 0.906
O 0.038 0.273 0.899
F 0.791 0.293 0.491
F 0.266 0.943 0.618
F 0.166 0.422 0.398
F 0.305 0.191 0.488
F 0.784 0.567 0.610
F 0.659 0.813 0.502
F 0.515 0.284 0.295
F 0.016 0.211 0.294
F 0.272 0.300 0.100
F 0.782 0.209 0.095
F 0.471 0.218 0.701
F 0.407 0.988 0.815
F 0.934 0.979 0.182
F 0.174 0.966 0.430
F 0.923 0.800 0.696
F 0.429 0.706 0.691
F 0.803 0.037 0.561
F 0.339 0.462 0.568
F 0.696 0.055 0.377
F 0.182 0.706 0.505
F 0.005 0.324 0.676
F 0.591 0.730 0.882
F 0.639 0.531 0.418
F 0.424 0.526 0.199
F 0.887 0.513 0.818
F 0.094 0.774 0.884
F 0.932 0.482 0.211
F 0.439 0.019 0.204
Mg has 5 or 6 F at 1.86–2.14 Å; Sn has 3 or 4 O/F at 2.05–2.35 Å.
Volume 13.91 Å³/atom. Energy +6.3 meV/atom.

S20, with 50 atoms in the cell that was calculated:
P1; a 5.433, b 9.804, c 12.977, α 90.4, β 92.2, γ 90.1
Mg 0.519 0.629 0.546
Mg 0.018 0.851 0.552
Mg 0.004 0.133 0.443
Mg 0.506 0.352 0.445
Mg 0.006 0.487 0.501
Mg 0.510 0.995 0.499
Mg 0.195 0.359 0.243
Mg 0.692 0.125 0.237
Mg 0.800 0.640 0.754
Mg 0.318 0.869 0.758
Sn 0.269 0.398 0.810
Sn 0.819 0.152 0.763
Sn 0.705 0.621 0.286
Sn 0.196 0.844 0.228
Sn 0.275 0.630 0.005
Sn 0.805 0.879 0.997
Sn 0.260 0.135 0.988
Sn 0.764 0.370 0.997
O 0.105 0.787 0.076
O 0.471 0.277 0.913
O 0.979 0.244 0.904
O 0.678 0.533 0.424
F 0.595 0.727 0.073
F 0.844 0.297 0.495
F 0.348 0.180 0.487
F 0.191 0.427 0.386
F 0.694 0.046 0.380
F 0.829 0.551 0.619
F 0.321 0.940 0.616
F 0.508 0.277 0.300
F 0.010 0.200 0.299
F 0.202 0.292 0.102
F 0.706 0.202 0.098
F 0.360 0.766 0.886
F 0.600 0.977 0.803
F 0.890 0.966 0.194
F 0.173 0.951 0.432
F 0.009 0.780 0.694
F 0.499 0.710 0.691
F 0.849 0.031 0.562
F 0.346 0.453 0.566
F 0.672 0.805 0.505
F 0.173 0.682 0.503
F 0.252 0.234 0.716
F 0.874 0.708 0.892
F 0.393 0.527 0.214
F 0.659 0.474 0.804
F 0.086 0.003 0.810
F 0.891 0.461 0.219
F 0.397 0.018 0.196
Mg has 5 or 6 O/F at 1.92–2.11 Å; Sn has 3 O/F at 2.01–2.25 Å.
Volume 13.81 Å³/atom. Energy +6.5 meV/atom.

S29, with 50 atoms in the cell that was calculated:
P21; a 5.539, b 9.994, c 12.596, α 90.0, β 100.4, γ 90.0
Mg 2a 0.778 0.361 0.941
Mg 2a 0.296 0.125 0.953
Mg 2a 0.254 0.388 0.056
Mg 2a 0.456 0.626 0.260
Mg 2a 0.940 0.861 0.245
Sn 2a 0.583 0.609 0.709
Sn 2a 0.080 0.850 0.732
Sn 2a 0.475 0.372 0.486
Sn 2a 0.974 0.144 0.497
O 2a 0.650 0.230 0.402
O 2a 0.151 0.280 0.410
F 2a 0.960 0.731 0.997
F 2a 0.562 0.042 0.889
F 2a 0.494 0.786 0.002
F 2a 0.087 0.436 0.900
F 2a 0.752 0.282 0.797
F 2a 0.737 0.711 0.196
F 2a 0.546 0.720 0.397
F 2a 0.054 0.805 0.393
F 2a 0.817 0.016 0.709
F 2a 0.771 0.015 0.289
F 2a 0.398 0.028 0.088
F 2a 0.070 0.968 0.924
F 2a 0.638 0.787 0.806
F 2a 0.696 0.493 0.325
Mg has 5 or 6 F at 1.90–2.07 Å; Sn has 3 O/F at 2.09–2.19 Å.
Volume 13.72 Å³/atom. Energy +7.9 meV/atom.
By those neighbours, the Mg polyhedra share corners, edges and faces with one another and form sheets; the Sn polyhedra share corners with one another and form chains. All the bonds between cations and anions together form a three-dimensional network.

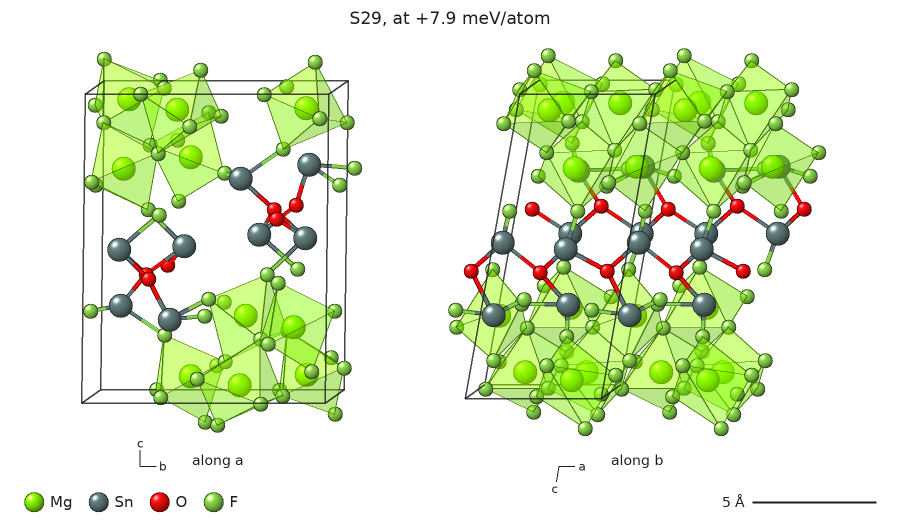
S29, at +7.9 meV/atom, seen along a (left) and along b (right), with its conventional cell outlined. Polyhedra are drawn round Mg.

S58, with 25 atoms in the cell that was calculated:
P1; a 5.039, b 5.436, c 12.592, α 88.9, β 89.2, γ 89.0
Mg 0.252 0.760 0.655
Mg 0.809 0.759 0.489
Mg 0.709 0.802 0.040
Mg 0.217 0.705 0.917
Mg 0.219 0.272 0.041
Sn 0.719 0.275 0.282
Sn 0.175 0.768 0.281
Sn 0.686 0.239 0.789
Sn 0.199 0.256 0.473
O 0.951 0.512 0.379
O 0.942 0.014 0.377
F 0.983 0.996 0.582
F 0.931 0.515 0.991
F 0.447 0.048 0.688
F 0.059 0.751 0.784
F 0.436 0.763 0.504
F 0.352 0.355 0.890
F 0.526 0.093 0.090
F 0.842 0.748 0.187
F 0.550 0.866 0.899
F 0.037 0.979 0.994
F 0.517 0.523 0.693
F 0.007 0.521 0.582
F 0.058 0.255 0.186
F 0.391 0.598 0.062
Mg has 5 or 6 O/F at 1.87–2.10 Å; Sn has 3 or 4 O/F at 2.07–2.24 Å.
Volume 13.79 Å³/atom. Energy +10.9 meV/atom.
By those neighbours, the Mg polyhedra share corners, edges and faces with one another and form sheets; the Sn polyhedra share corners and edges with one another and form isolated groups and chains. All the bonds between cations and anions together form a three-dimensional network.

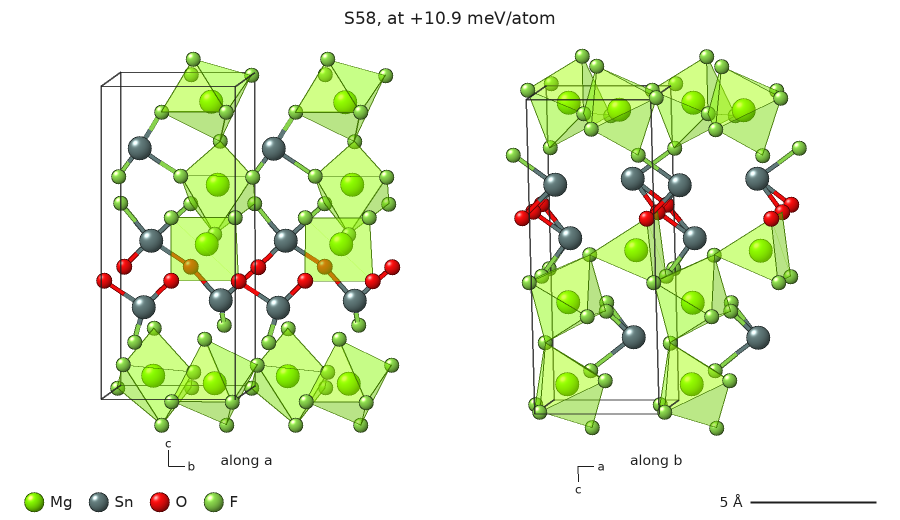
S58, at +10.9 meV/atom, seen along a (left) and along b (right), with its conventional cell outlined. Polyhedra are drawn round Mg.

S79, with 50 atoms in the cell that was calculated:
P1; a 5.541, b 10.075, c 12.608, α 90.6, β 98.8, γ 90.3
Mg 0.574 0.383 0.460
Mg 0.060 0.143 0.449
Mg 0.987 0.878 0.551
Mg 0.507 0.649 0.560
Mg 0.042 0.612 0.447
Mg 0.536 0.115 0.556
Mg 0.204 0.642 0.743
Mg 0.723 0.881 0.761
Mg 0.794 0.361 0.247
Mg 0.310 0.153 0.252
Sn 0.311 0.622 0.209
Sn 0.780 0.882 0.220
Sn 0.682 0.398 0.792
Sn 0.193 0.153 0.770
Sn 0.223 0.363 0.996
Sn 0.724 0.134 0.990
Sn 0.278 0.858 0.002
Sn 0.780 0.634 0.009
O 0.393 0.216 0.918
O 0.894 0.284 0.910
O 0.585 0.761 0.094
O 0.091 0.730 0.091
F 0.788 0.717 0.502
F 0.361 0.076 0.397
F 0.195 0.567 0.600
F 0.247 0.774 0.504
F 0.844 0.460 0.389
F 0.781 0.224 0.498
F 0.519 0.723 0.705
F 0.005 0.793 0.698
F 0.299 0.694 0.890
F 0.802 0.795 0.899
F 0.156 0.225 0.116
F 0.522 0.784 0.296
F 0.959 0.016 0.825
F 0.214 0.037 0.578
F 0.008 0.220 0.305
F 0.506 0.305 0.308
F 0.877 0.980 0.424
F 0.367 0.540 0.427
F 0.715 0.963 0.614
F 0.319 0.273 0.510
F 0.038 0.692 0.306
F 0.651 0.271 0.116
F 0.677 0.482 0.592
F 0.642 0.219 0.695
F 0.920 0.496 0.171
F 0.451 0.011 0.186
F 0.032 0.486 0.786
F 0.448 0.991 0.791
Mg has 5 or 6 F at 1.86–2.12 Å; Sn has 3 O/F at 2.07–2.24 Å.
Volume 13.91 Å³/atom. Energy +12.7 meV/atom.
By those neighbours, the Mg polyhedra share corners, edges and faces with one another and form sheets; the Sn polyhedra share corners with one another and form chains. All the bonds between cations and anions together form a three-dimensional network.

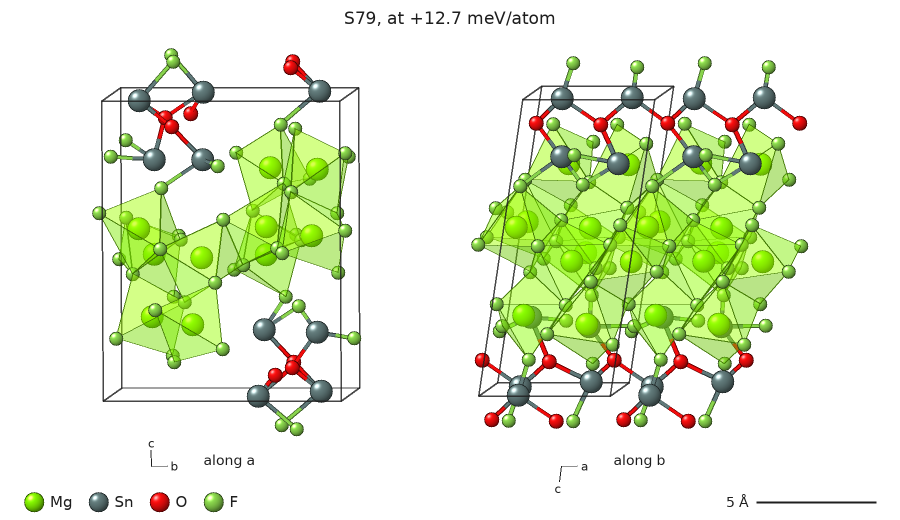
S79, at +12.7 meV/atom, seen along a (left) and along b (right), with its conventional cell outlined. Polyhedra are drawn round Mg.

S93, with 50 atoms in the cell that was calculated:
P1; a 5.343, b 9.855, c 13.320, α 87.1, β 87.1, γ 87.7
Mg 0.457 0.337 0.429
Mg 0.986 0.134 0.447
Mg 0.993 0.846 0.554
Mg 0.509 0.632 0.474
Mg 0.016 0.486 0.534
Mg 0.487 0.993 0.500
Mg 0.213 0.746 0.813
Mg 0.716 0.881 0.762
Mg 0.773 0.293 0.187
Mg 0.283 0.147 0.238
Sn 0.289 0.603 0.225
Sn 0.784 0.856 0.239
Sn 0.734 0.466 0.803
Sn 0.223 0.167 0.768
Sn 0.231 0.369 0.971
Sn 0.748 0.133 0.958
Sn 0.277 0.879 0.047
Sn 0.781 0.632 0.041
O 0.410 0.203 0.904
O 0.959 0.292 0.870
O 0.515 0.744 0.131
O 0.005 0.755 0.119
F 0.842 0.675 0.526
F 0.315 0.073 0.380
F 0.315 0.552 0.587
F 0.341 0.810 0.494
F 0.574 0.673 0.329
F 0.638 0.181 0.490
F 0.550 0.709 0.755
F 0.038 0.807 0.694
F 0.328 0.708 0.948
F 0.892 0.815 0.882
F 0.116 0.249 0.123
F 0.608 0.122 0.173
F 0.861 0.060 0.787
F 0.147 0.029 0.560
F 0.959 0.218 0.308
F 0.471 0.306 0.288
F 0.830 0.952 0.439
F 0.255 0.510 0.412
F 0.665 0.932 0.618
F 0.142 0.292 0.498
F 0.081 0.740 0.314
F 0.666 0.318 0.045
F 0.713 0.454 0.461
F 0.873 0.417 0.662
F 0.795 0.490 0.177
F 0.165 0.978 0.200
F 0.069 0.562 0.810
F 0.371 0.945 0.808
Mg has 5 or 6 F at 1.90–2.16 Å; Sn has 3 to 5 O/F at 2.06–2.53 Å (uncounted ones from 2.46).
Volume 13.98 Å³/atom. Energy +13.5 meV/atom.
By those neighbours, the Mg polyhedra share corners and edges with one another and form sheets; the Sn polyhedra share corners and edges with one another and form chains. All the bonds between cations and anions together form a three-dimensional network.

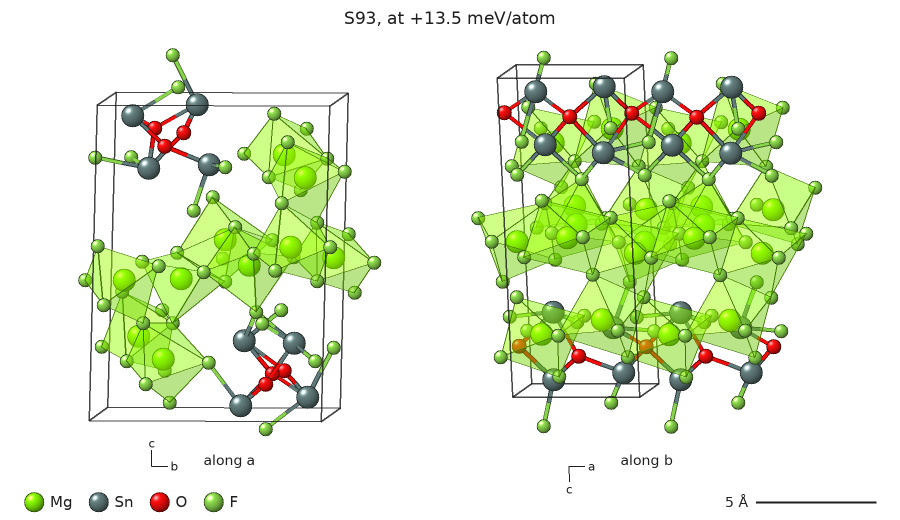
S93, at +13.5 meV/atom, seen along a (left) and along b (right), with its conventional cell outlined. Polyhedra are drawn round Mg.

The lowest state's formation energy from the elements is -3.046 eV per atom. It lies at +69.2 meV/atom against the lowest mixture of the competing phases that were tried. At 0 K in this potential, Mg5Sn4O2F14 is unstable against decomposition into MgF2, SnF2, SnO2 and Sn. In this potential, at 100 and 200 K Mg5Sn4O2F14 is unstable, and would split into MgF2, Sn, Sn4OF6 and SnO2; at 300, 450, 600, 750 and 900 K it is unstable, and would split into MgF2 and Sn2OF2.
